# Polymorphs under pressure: AlAg10B5Se6S8, polymorph F1

DFT here is VASP in r²SCAN+rVV10.

The nominal charges in AlAg10B5Se6S8 are Al +3, Ag +1, B +3, Se -2 and S -2.

## The polymorphs of AlAg10B5Se6S8 under pressure

Pressure favours the denser polymorph, since its free energy rises at a rate equal to its volume. All are counted from F1, which has the lowest free energy at 300 K among those calculated in DFT, though it need not have the lowest static energy. To first order, one that lies ΔF above it and differs in volume by ΔV overtakes it at P = −ΔF/ΔV, where one GPa times one Å³ is 6.2415 meV. The static energy ΔE gives a second estimate, without vibrations or the orderings' entropy.

No new runs are needed for this. A static energy is that of the polymorph's lowest state, as it was relaxed for the ranking in r²SCAN+rVV10, with no spin–orbit coupling, and a volume is the mean over its states by their shares at 300 K. The free energies are those of the polymorphs' ranking, which adds the learned potential's harmonic vibrations and the orderings' entropy to DFT's energies. A relaxation settles a volume only roughly, so a ΔV within a chosen 0.5%, here 0.099 Å³/atom, is taken to leave the crossing unresolved.

| polymorph | volume (Å³/atom) | ΔV (Å³/atom) | ΔF at 300 K (meV/atom) | static ΔE (meV/atom) | crossing at 300 K (GPa) | static crossing (GPa) |
| --- | --- | --- | --- | --- | --- | --- |
| F1 | 19.731 | 0.000 | 0.00 | 0.00 | — | — |
| F3 | 19.575 | -0.156 | +2.10 | +3.06 | 2.16 | 3.14 |
| S49 | 19.843 | +0.112 | +3.10 | +3.03 | none | none |
| F2 | 19.657 | -0.074 | +3.49 | +3.53 | unresolved | unresolved |
| S124 | 19.679 | -0.052 | +3.83 | +5.46 | unresolved | unresolved |
| S61 | 19.631 | -0.100 | +3.96 | +4.46 | 6.34 | 7.15 |
| S149 | 19.474 | -0.257 | +4.76 | +5.79 | 2.97 | 3.61 |
| S232 | 19.682 | -0.049 | +5.63 | +7.52 | unresolved | unresolved |
| S150 | 19.482 | -0.249 | +9.28 | +8.22 | 5.97 | 5.29 |

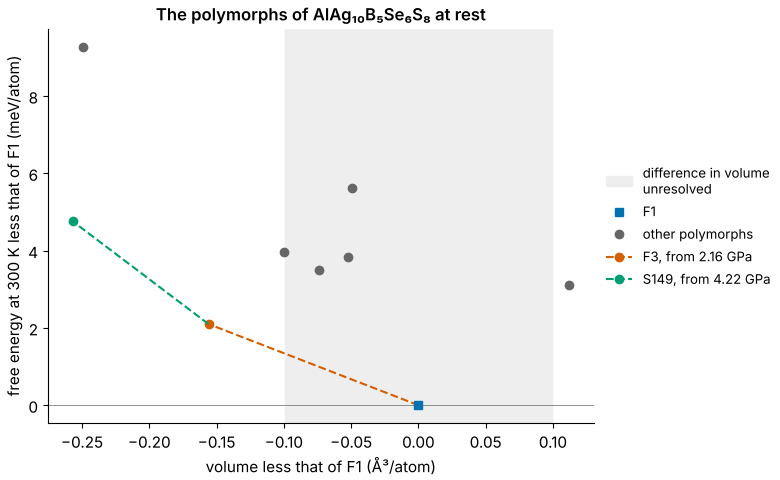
Each polymorph's free energy at 300 K against its static volume, both counted from those of F1. Pressure favours the points to the left. A dashed line leads to each polymorph that takes over, and its steepness is proportional to the pressure at which it does.

First order neglects that two polymorphs may compress differently, so it holds only at a pressure that is small beside the bulk modulus. That of F1's main ordering is 46.8 GPa, and the order is followed to a fifth of it, 9.4 GPa. At 300 K, F3 takes over from F1 at 2.10/(0.156 × 6.2415) = 2.16 GPa. Moving their difference in volume by 0.099 either way makes that 1.32 to 5.90 GPa, and each meV per atom of error in their free energies moves it by 1.03 GPa. At 300 K, S149 takes over from F3 at 2.66/(0.101 × 6.2415) = 4.22 GPa. Moving their difference in volume by 0.099 either way makes that 2.13 to above 9.4 GPa, and each meV per atom of error in their free energies moves it by 1.59 GPa. Allowing for a volume that is up to 0.099 Å³/atom smaller than calculated, S150 might overtake S149 below 9.4 GPa.

warning: A takeover at over about a twelfth of the bulk modulus can be far off in first order, or not happen at all. The less dense polymorph is often the softer, so the difference in volume shrinks under pressure, which no range here covers.

### How far to trust it

The thermal terms are the learned potential's and harmonic, which is poor for a polymorph with soft modes, and nothing here measures their error. The volumes are static ones at rest, so thermal expansion is left out. Only polymorphs that were calculated in DFT are compared, so a denser one that is high at rest would be missed, and so would decomposition into other compounds.
